# Isotope shifts of the vibrations: CoSn4S2N2O12, polymorph S6

The nominal charges in CoSn4S2N2O12 are Co +2, Sn +4, S +6, N -3 and O -2.

The modes are from r²SCAN+rVV10 with a Hubbard U of 4.58 eV on Co, in our DFT code. The log of the vibrations tells of the spins and the U.

Changing an isotope changes the masses and leaves the force constants alone, so the shifts show which atoms each line belongs to. The dynamical matrix was built again from the force constants that were calculated for the vibrations at Γ, with each of the elements below in turn given another mass, and modes were paired by the overlap of their eigenvectors. A star marks a pair whose squared overlap is under 0.7, where the new mass mixes neighbouring modes and the shift means little. The masses are physical constants.

| Element | Usual mass (amu) | Substituted mass (amu) |
| --- | --- | --- |
| N | 14.007 | 15.000 |
| O | 15.999 | 17.999 |
| S | 32.060 | 33.968 |
| Sn | 118.710 | 123.905 |

| cm⁻¹ | Symmetry | N's share (%), and shift with ¹⁵N (cm⁻¹) | O's share (%), and shift with ¹⁸O (cm⁻¹) | S's share (%), and shift with ³⁴S (cm⁻¹) | Sn's share (%), and shift with ¹²⁴Sn (cm⁻¹) |
| --- | --- | --- | --- | --- | --- |
| 33.2 | A″ | 91, -1.02 | 4, -0.08 | 1, -0.01 | 4, -0.03 |
| 36.4 | A′ | 88, -1.09 | 4, -0.10 | 3, -0.04 | 4, -0.03 |
| 43.3 | A″ | 25, -0.40 | 35, -0.94 | 17, -0.21 | 14, -0.13 |
| 46.6 | A′ | 24, -0.43 | 31, -0.88 | 21, -0.29 | 7, -0.07 |
| 51.1 | A″ | 43, -0.76 | 24, -0.75 | 5, -0.08 | 15, -0.17 |
| 51.3 | A′ | 30, -0.51 | 28, -0.88 | 19, -0.28 | 9, -0.10 |
| 59.6 | A″ | 76, -1.52 | 10, -0.40 | 3, -0.06 | 4, -0.05 |
| 60.1 | A′ | 48, -0.93 | 25, -0.88 | 19, -0.33 | 5, -0.07 |
| 69.1 | A″ | 33, -0.84 | 49, -2.06 | 10, -0.21 | 1, -0.02 |
| 69.8 | A′ | 35, -0.89 | 28, -1.23 | 28, -0.58 | 8, -0.12 |
| 71.6 | A″ | 62, -1.60 | 18, -0.74 | 7, -0.14 | 9, -0.15 |
| 75.3 | A′ | 16, -0.39 | 33, -1.51 | 17, -0.38 | 25, -0.41 |
| 78.1 | A″ | 47, -1.17 | 14, -0.63 | 5, -0.12 | 18, -0.31 |
| 82.6 | A′ | 74, -2.01 | 11, -0.52 | 9, -0.22 | 4, -0.06 |
| 84.3 | A″ | 27, -0.69 | 28, -1.38 | 13, -0.31 | 22, -0.38 |
| 90.5 | A″ | 21, -0.62 | 36, -1.91 | 7, -0.18 | 8, -0.16 |
| 95.0 | A′ | 50, -1.79 | 14, -0.92 | 10, -0.28 | 24, -0.52 |
| 100.8 | A′ | 5, -0.16 | 43, -2.52 | 11, -0.33 | 31, -0.68 |
| 102.3 | A″ | 56, -1.92 | 17, -1.01 | 10, -0.29 | 15, -0.38 |
| 107.9 | A′ | 39, -1.31 | 12, -0.80 | 4, -0.13 | 42, -0.98 |
| 113.9 | A″ | 8, -0.31 | 17, -1.20 | 3, -0.13 | 71, -1.69 |
| 114.6 | A″ | 4, -0.10 | 23, -1.63 | 5, -0.15 | 68, -1.65 |
| 120.9 | A′ | 56, -2.54 | 10, -0.87 | 11, -0.41 | 22, -0.85 |
| 123.5 | A′ | 24, -0.64 | 8, -0.53 | 11, -0.36 | 51, -1.08 |
| 127.3 | A″ | 0, 0.00 | 10, -0.82 | 2, -0.07 | 85, -2.32 |
| 127.8 | A′ | 0, -0.01 | 88, -6.47 | 2, -0.06 | 9, -0.53* |
| 130.1 | A′ | 1, -0.02 | 9, -0.65 | 2, -0.07 | 87, -2.14* |
| 134.9 | A″ | 0, 0.00 | 17, -1.49 | 8, -0.33 | 73, -2.13 |
| 135.6 | A′ | 2, -0.10 | 13, -1.34 | 5, -0.20 | 78, -2.26 |
| 142.3 | A″ | 0, -0.01 | 12, -1.07 | 1, -0.02 | 87, -2.65 |
| 146.8 | A′ | 0, -0.01 | 47, -3.96 | 4, -0.20 | 44, -1.37 |
| 156.9 | A″ | 2, -0.09 | 60, -5.45 | 6, -0.27 | 32, -1.07 |
| 158.7 | A″ | 0, -0.01 | 36, -3.50 | 12, -0.59 | 12, -0.46 |
| 163.5 | A′ | 0, -0.02 | 11, -1.11 | 26, -1.27 | 24, -0.98 |
| 164.7 | A″ | 0, -0.02 | 27, -3.67 | 9, -0.40 | 39, -1.37 |
| 169.0 | A″ | 0, -0.03 | 47, -3.30 | 10, -0.48 | 20, -0.73 |
| 170.8 | A′ | 0, 0.00 | 17, -2.15 | 7, -0.33 | 65, -2.27 |
| 176.4 | A′ | 0, -0.02 | 31, -3.03 | 9, -0.48 | 54, -1.99 |
| 179.0 | A″ | 0, -0.01 | 12, -1.27 | 2, -0.11 | 58, -2.06 |
| 187.7 | A′ | 1, -0.03 | 59, -6.36 | 26, -1.37 | 12, -0.49 |
| 198.8 | A′ | 0, 0.00 | 46, -5.38 | 3, -0.16 | 41, -1.72 |
| 217.0 | A′ | 0, -0.01 | 70, -8.85 | 8, -0.49 | 20, -0.93 |
| 219.9 | A′ | 0, 0.00 | 38, -5.07 | 8, -0.54 | 46, -2.15 |
| 233.1 | A″ | 0, -0.01 | 82, -10.92 | 4, -0.29 | 1, -0.04 |
| 238.9 | A′ | 0, 0.00 | 62, -9.54 | 11, -0.82 | 26, -1.37 |
| 242.7 | A′ | 0, 0.00 | 56, -8.63 | 4, -0.25 | 39, -2.17 |
| 247.8 | A′ | 0, 0.00 | 54, -8.35* | 3, -0.26 | 40, -2.22 |
| 249.4 | A″ | 0, 0.00 | 94, -13.39 | 1, -0.09 | 2, -0.10 |
| 249.6 | A′ | 0, 0.00 | 55, -7.31* | 8, -0.56 | 5, 0.17* |
| 251.3 | A′ | 0, 0.00 | 46, -6.51 | 2, -0.11 | 47, -2.76* |
| 253.9 | A″ | 0, 0.00 | 88, -12.95 | 5, -0.39 | 6, -0.34 |
| 257.7 | A″ | 0, 0.00 | 72, -11.02 | 3, -0.21 | 21, -1.24 |
| 260.7 | A′ | 0, 0.00 | 93, -13.25 | 1, -0.06 | 5, -0.34 |
| 262.6 | A″ | 0, 0.00 | 94, -13.98 | 2, -0.17 | 4, -0.21 |
| 266.3 | A″ | 0, 0.00 | 90, -13.72 | 1, -0.09 | 7, -0.46 |
| 266.4 | A′ | 0, 0.00 | 44, -3.33* | 7, -0.80 | 47, -3.09 |
| 268.1 | A′ | 0, 0.00 | 70, -13.67* | 10, -0.81 | 19, -0.78 |
| 272.5 | A′ | 0, 0.00 | 75, -12.96 | 12, -1.30 | 11, -0.67 |
| 272.9 | A″ | 0, 0.00 | 71, -11.31 | 3, -0.22 | 13, -0.75 |
| 275.4 | A′ | 0, -0.01 | 38, -5.41 | 32, -1.91 | 18, -0.86 |
| 300.8 | A′ | 0, 0.00 | 57, -9.68 | 16, -1.50 | 26, -1.74 |
| 303.0 | A′ | 0, -0.03 | 26, -4.80 | 39, -3.44 | 16, -1.05 |
| 313.7 | A″ | 0, 0.00 | 15, -2.65 | 0, -0.01 | 83, -5.54 |
| 317.6 | A′ | 0, 0.00 | 33, -4.13* | 14, -1.15 | 52, -3.91 |
| 318.7 | A′ | 0, 0.00 | 41, -8.54* | 5, -0.42 | 47, -2.60 |
| 330.4 | A′ | 0, 0.00 | 22, -5.67* | 7, -0.57 | 71, -4.83 |
| 333.1 | A″ | 0, 0.00 | 29, -4.81 | 1, -0.11 | 63, -4.30 |
| 341.3 | A′ | 0, 0.00 | 76, -12.38* | 4, -0.38 | 19, -1.29 |
| 355.9 | A′ | 0, 0.00 | 88, -17.79 | 2, -0.27 | 9, -0.65 |
| 357.0 | A″ | 0, 0.00 | 88, -17.90 | 6, -0.66 | 6, -0.43 |
| 367.4 | A′ | 0, 0.00 | 86, -19.15 | 7, -1.10 | 2, -0.18 |
| 380.3 | A′ | 0, 0.00 | 22, -3.26 | 48, -4.70 | 3, -0.20 |
| 401.9 | A″ | 0, 0.00 | 14, -7.39* | 62, -7.27 | 1, -0.11 |
| 421.1 | A″ | 0, 0.00 | 92, -18.88* | 2, -0.21 | 5, -0.42 |
| 451.4 | A″ | 0, 0.00 | 91, -23.45 | 0, -0.04 | 9, -0.84 |
| 459.7 | A″ | 0, 0.00 | 97, -25.56 | 0, 0.00 | 3, -0.26 |
| 464.6 | A′ | 0, 0.00 | 78, -21.43 | 21, -2.98 | 1, -0.10 |
| 465.1 | A″ | 0, 0.00 | 85, -22.60 | 3, -0.41 | 10, -0.98 |
| 480.8 | A″ | 0, 0.00 | 93, -24.88 | 6, -0.69 | 0, -0.03 |
| 488.8 | A″ | 0, 0.00 | 93, -25.75 | 2, -0.25 | 5, -0.49 |
| 498.6 | A′ | 0, 0.00 | 88, -24.92 | 10, -1.38 | 2, -0.25 |
| 501.2 | A′ | 0, 0.00 | 98, -28.15 | 1, -0.20 | 0, -0.02 |
| 506.7 | A″ | 0, 0.00 | 95, -27.55 | 3, -0.49 | 2, -0.20 |
| 516.6 | A″ | 0, 0.00 | 94, -27.51 | 2, -0.34 | 4, -0.40 |
| 520.0 | A′ | 0, 0.00 | 75, -21.96 | 25, -3.85 | 0, -0.03 |
| 522.3 | A′ | 0, 0.00 | 89, -26.90 | 6, -0.83 | 5, -0.50 |
| 529.4 | A″ | 0, 0.00 | 92, -27.75 | 1, -0.12 | 7, -0.74 |
| 530.7 | A′ | 0, 0.00 | 90, -26.82 | 6, -0.75 | 3, -0.37 |
| 548.4 | A″ | 0, 0.00 | 93, -29.14 | 0, -0.03 | 7, -0.75 |
| 555.9 | A′ | 0, 0.00 | 96, -30.37 | 0, -0.08 | 4, -0.48 |
| 559.3 | A″ | 0, 0.00 | 94, -30.03 | 0, -0.04 | 5, -0.60 |
| 560.8 | A′ | 0, 0.00 | 76, -24.40 | 22, -3.47 | 3, -0.30 |
| 564.6 | A″ | 0, 0.00 | 95, -30.48 | 0, -0.02 | 5, -0.57 |
| 580.9 | A′ | 0, 0.00 | 86, -29.28 | 8, -1.51 | 6, -0.73 |
| 582.8 | A′ | 0, 0.00 | 96, -32.26 | 3, -0.52 | 1, -0.09 |
| 588.3 | A′ | 0, 0.00 | 77, -26.89* | 22, -3.88 | 1, -0.07 |
| 592.0 | A″ | 0, 0.00 | 93, -31.56 | 0, 0.00 | 6, -0.81 |
| 593.7 | A′ | 0, 0.00 | 86, -28.04 | 10, -1.47 | 3, -0.36 |
| 611.0 | A′ | 0, 0.00 | 96, -33.52 | 0, 0.02 | 4, -0.49 |
| 611.7 | A′ | 0, 0.00 | 89, -30.24 | 7, -1.12 | 5, -0.61 |
| 615.7 | A″ | 0, 0.00 | 77, -27.23 | 20, -3.64 | 0, 0.00 |
| 619.2 | A″ | 0, 0.00 | 95, -33.64 | 0, -0.06 | 4, -0.51 |
| 620.8 | A′ | 0, 0.00 | 97, -34.23 | 0, -0.07 | 3, -0.35 |
| 639.8 | A′ | 0, 0.00 | 96, -34.93 | 2, -0.28 | 2, -0.32 |
| 641.4 | A″ | 0, 0.00 | 99, -36.13 | 0, -0.02 | 1, -0.14 |
| 675.4 | A′ | 0, 0.00 | 89, -34.43 | 5, -1.06 | 5, -0.73 |
| 693.8 | A′ | 0, 0.00 | 91, -36.70 | 3, -1.10 | 4, -0.63 |
| 704.1 | A′ | 0, 0.00 | 68, -27.22 | 29, -5.28 | 1, -0.14 |
| 704.8 | A″ | 0, 0.00 | 95, -38.40 | 0, -0.01 | 3, -0.40 |
| 709.6 | A′ | 0, 0.00 | 97, -39.52 | 0, 0.00 | 2, -0.31 |
| 714.1 | A″ | 0, 0.00 | 97, -39.58 | 0, 0.00 | 3, -0.43 |
| 744.9 | A′ | 0, 0.00 | 87, -35.65 | 7, -1.20 | 6, -0.88 |
| 768.0 | A′ | 0, 0.00 | 96, -41.98 | 0, 0.00 | 4, -0.69 |
| 776.3 | A′ | 0, 0.00 | 98, -43.27 | 0, -0.01 | 2, -0.35 |
| 968.3 | A″ | 0, 0.00 | 59, -32.34 | 41, -11.05 | 0, -0.02 |
| 985.6 | A′ | 0, 0.00 | 74, -41.06 | 26, -7.15 | 0, -0.02 |
| 1036.2 | A′ | 0, 0.00 | 90, -52.96 | 10, -2.89 | 0, 0.00 |
| 1138.5 | A″ | 0, 0.00 | 57, -36.67 | 42, -13.59 | 0, 0.00 |
| 1150.6 | A′ | 0, 0.00 | 77, -50.25 | 23, -7.40 | 0, 0.00 |
| 1317.9 | A″ | 0, 0.00 | 57, -42.65 | 43, -15.89 | 0, 0.00 |
| 1325.2 | A′ | 0, 0.00 | 56, -41.70 | 44, -16.34 | 0, 0.00 |
| 2408.3 | A′ | 100, -81.09 | 0, 0.00 | 0, 0.00 | 0, 0.00 |
| 2408.6 | A′ | 100, -81.10 | 0, 0.00 | 0, 0.00 | 0, 0.00 |

For a small change of mass, or a mode that the element dominates, and unless the mode mixes with a near one of its own symmetry, a shift is close to ω[√(1 − s(1 − m/m′)) − 1], where m and m′ are the two masses and s is the element's share of the kinetic energy. That is exact for a diatomic molecule, and for any mode to first order in the change of mass. For the mode at 2409 cm⁻¹ (A′) with ¹⁵N that is 2408.6 × [√(1 − 1.000 × 0.0662) − 1] = -81.10 cm⁻¹, against -81.10 from the whole matrix. The shifts are harmonic, and leave out the change of volume and the disorder of a mixture of isotopes.

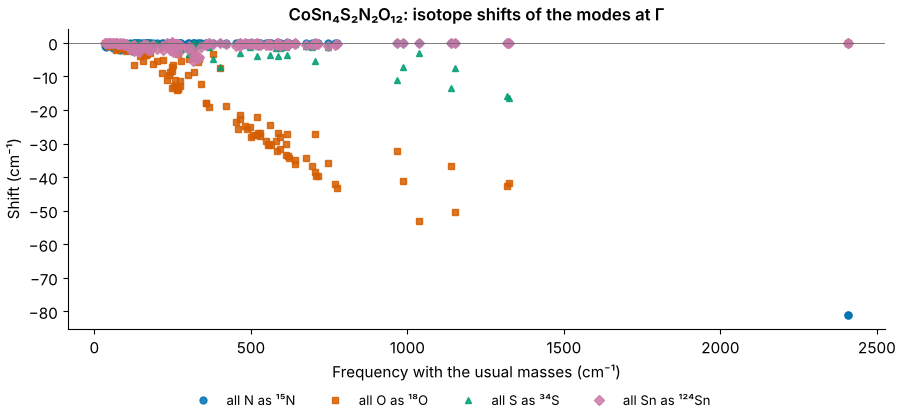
How far each real mode at Γ of polymorph S6 of CoSn4S2N2O12 moves when all atoms of one element are given another isotope's mass.
